# The search for the structures of NaB4SbF16

The nominal charges in NaB4SbF16 are Na +1, B +3, Sb +3 and F -1. A search relaxed 33197 starts, in cells of up to 44 atoms, and found 2859 distinct states, numbered from the lowest. These energies come from a learned interatomic potential, not from DFT, and are for static structures at zero pressure. They are in meV per atom above the lowest state. A structure is given by its space group, its conventional cell in Å and degrees, and one atom of each site, with its Wyckoff position and fractional coordinates. Wave vectors and meshes refer to the primitive cell that was calculated, which isn't always the one printed. An atom's neighbours are those within 1.2 times the distance of its nearest, with each distance scaled by the two atoms' covalent radii, and any within the sum of those radii.

## The course of the search

Of the states, 14 lie within 5 meV/atom of the lowest, 317 within 10, 2262 within 25, 2681 within 50 and 2684 within 100. After the first search, 3 more lineages each began from starts of their own, and then all were merged. Before the merger the first search ended at +4.4 meV/atom, and the others at +4.4, 0.0 and +5.0. No start reached the lowest state directly: it came from changing or reordering another, so a lower state may well exist. Within 50 meV/atom of it, starts reached 2656 states, 2064 of them only once and 200 twice. By the Chao1 estimate about 10592 more in that range were missed.

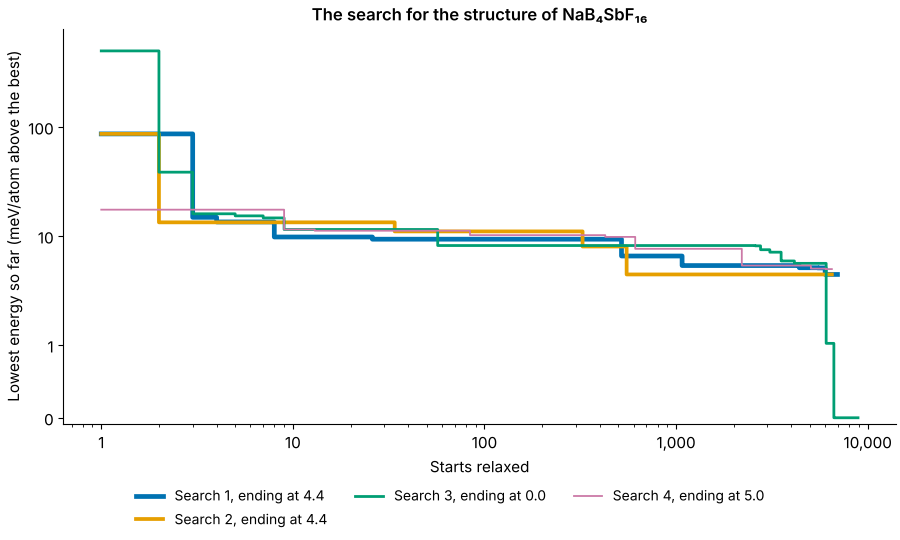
The lowest energy against the number of starts in 4 independent searches, which ended at 4.4, 4.4, 0.0 and 5.0 meV/atom above the lowest state. They were then merged, and 3,960 more starts, not shown, found nothing lower. The energy axis is linear up to 1 meV/atom and logarithmic above.

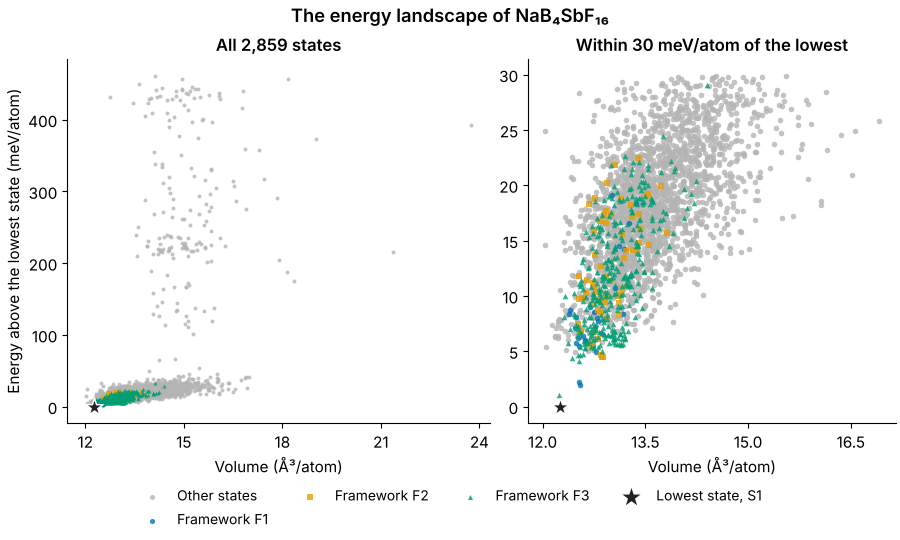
The energy and volume of the 2,859 states that the search relaxed fully, of which 2,543 lie within 30 meV/atom of the lowest. The lowest, S1, has space group P1 and 12.26 Å³/atom. Only the lower starts were followed to the end, so high states are under-counted. A framework's colour marks any state that loosely matches its geometry, in a cell of any size.

## The low-lying structures

S1, with 44 atoms in the cell that was calculated:
P1; a 6.435, b 8.666, c 10.862, α 110.3, β 107.2, γ 90.0
Na 0.742 0.752 0.354
Na 0.503 0.252 0.354
B 0.581 0.775 0.019
B 0.328 0.275 0.019
B 0.189 0.749 0.634
B 0.898 0.154 0.585
B 0.934 0.350 0.255
B 0.212 0.850 0.255
B 0.337 0.249 0.634
B 0.578 0.654 0.585
Sb 0.020 0.631 0.890
Sb 0.760 0.131 0.890
F 0.289 0.993 0.250
F 0.852 0.494 0.250
F 0.926 0.112 0.700
F 0.082 0.645 0.674
F 0.753 0.043 0.468
F 0.333 0.637 0.559
F 0.378 0.295 0.535
F 0.643 0.813 0.607
F 0.855 0.313 0.607
F 0.325 0.874 0.741
F 0.025 0.860 0.289
F 0.154 0.360 0.289
F 0.284 0.428 0.017
F 0.363 0.704 0.924
F 0.722 0.665 0.964
F 0.132 0.165 0.965
F 0.142 0.724 0.102
F 0.451 0.204 0.925
F 0.624 0.928 0.018
F 0.444 0.275 0.146
F 0.308 0.374 0.741
F 0.665 0.612 0.700
F 0.483 0.145 0.674
F 0.606 0.544 0.468
F 0.117 0.137 0.559
F 0.049 0.794 0.535
F 0.367 0.779 0.326
F 0.849 0.279 0.326
F 0.850 0.224 0.103
F 0.592 0.774 0.145
F 0.806 0.354 0.908
F 0.992 0.854 0.908
Na has 6 F at 2.26–2.43 Å; B has 4 F at 1.35–1.56 Å; Sb has 3 F at 1.88–2.18 Å (uncounted ones from 2.27).
Volume 12.26 Å³/atom. Energy 0.0 meV/atom.
By those neighbours, no two Na share an anion; the B polyhedra share corners with one another and form isolated groups; no two Sb share an anion. All the bonds between cations and anions together form sheets.

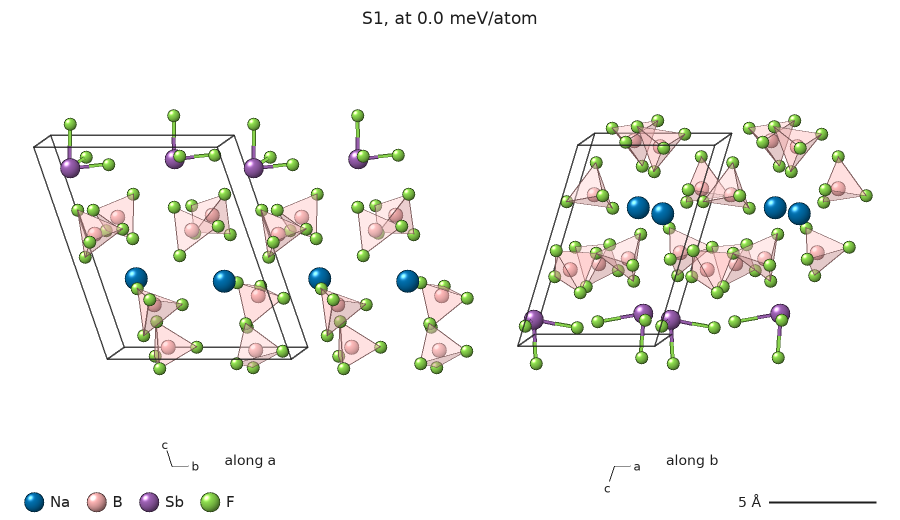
S1, at 0.0 meV/atom, seen along a (left) and along b (right), with its conventional cell outlined. Polyhedra are drawn round B, and the bonds of Na are left out.

S2, with 44 atoms in the cell that was calculated:
P1; a 6.448, b 8.662, c 10.931, α 111.6, β 106.6, γ 91.1
Na 0.736 0.747 0.353
Na 0.439 0.258 0.345
B 0.573 0.770 0.021
B 0.314 0.294 0.022
B 0.178 0.760 0.641
B 0.884 0.162 0.582
B 0.898 0.328 0.262
B 0.200 0.840 0.250
B 0.333 0.250 0.645
B 0.563 0.662 0.587
Sb 0.009 0.630 0.886
Sb 0.765 0.137 0.905
F 0.276 0.981 0.238
F 0.841 0.475 0.254
F 0.891 0.142 0.702
F 0.063 0.658 0.679
F 0.751 0.037 0.466
F 0.318 0.644 0.566
F 0.415 0.245 0.542
F 0.630 0.822 0.612
F 0.853 0.318 0.588
F 0.316 0.886 0.751
F 0.018 0.854 0.289
F 0.103 0.341 0.347
F 0.287 0.417 0.973
F 0.631 0.927 0.032
F 0.698 0.656 0.953
F 0.132 0.163 0.947
F 0.348 0.714 0.928
F 0.499 0.214 0.993
F 0.582 0.757 0.142
F 0.346 0.347 0.160
F 0.296 0.403 0.720
F 0.652 0.618 0.698
F 0.455 0.172 0.725
F 0.581 0.549 0.466
F 0.115 0.137 0.570
F 0.043 0.804 0.543
F 0.357 0.775 0.321
F 0.744 0.241 0.285
F 0.908 0.216 0.117
F 0.123 0.704 0.099
F 0.820 0.365 0.940
F 0.986 0.858 0.922
Na has 6 F at 2.24–2.41 Å; B has 4 F at 1.34–1.56 Å; Sb has 3 F at 1.88–2.19 Å (uncounted ones from 2.27).
Volume 12.24 Å³/atom. Energy +1.0 meV/atom.
By those neighbours, no two Na share an anion; the B polyhedra share corners with one another and form isolated groups; no two Sb share an anion. All the bonds between cations and anions together form sheets.

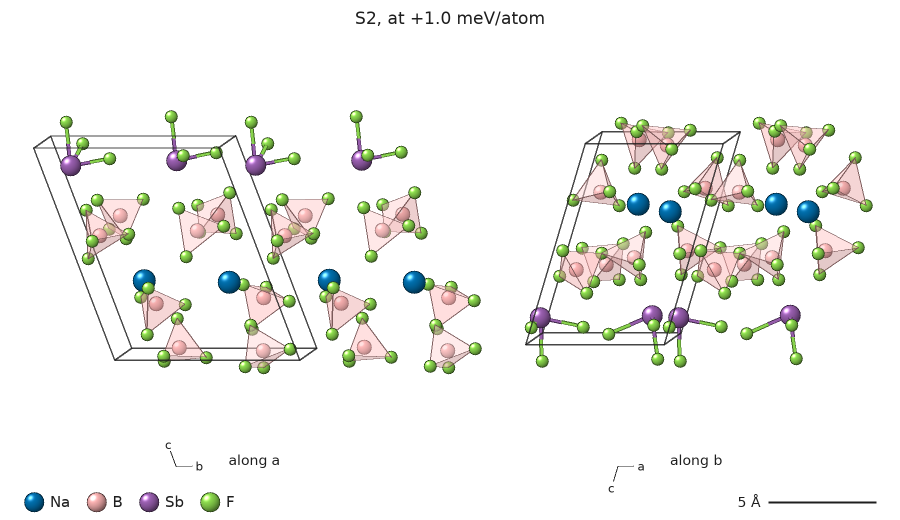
S2, at +1.0 meV/atom, seen along a (left) and along b (right), with its conventional cell outlined. Polyhedra are drawn round B, and the bonds of Na are left out.

S3, with 44 atoms in the cell that was calculated:
P1; a 4.761, b 10.940, c 11.756, α 68.0, β 90.0, γ 77.5
Na 0.870 0.661 0.872
Na 0.330 0.661 0.372
B 0.199 0.872 0.700
B 0.426 0.563 0.112
B 0.431 0.344 0.918
B 0.648 0.954 0.953
B 0.789 0.872 0.200
B 0.872 0.563 0.612
B 0.084 0.344 0.418
B 0.255 0.954 0.452
Sb 0.545 0.214 0.249
Sb 0.101 0.213 0.749
F 0.179 0.002 0.693
F 0.176 0.202 0.203
F 0.251 0.464 0.906
F 0.254 0.256 0.902
F 0.181 0.640 0.040
F 0.571 0.275 0.039
F 0.493 0.007 0.409
F 0.941 0.844 0.687
F 0.685 0.002 0.194
F 0.354 0.867 0.586
F 0.021 0.052 0.448
F 0.783 0.869 0.901
F 0.632 0.356 0.835
F 0.659 0.544 0.047
F 0.361 0.421 0.174
F 0.780 0.600 0.706
F 0.074 0.842 0.187
F 0.481 0.202 0.703
F 0.144 0.464 0.406
F 0.348 0.256 0.402
F 0.659 0.544 0.547
F 0.013 0.275 0.539
F 0.785 0.052 0.948
F 0.706 0.776 0.297
F 0.377 0.775 0.796
F 0.634 0.868 0.087
F 0.357 0.007 0.909
F 0.204 0.870 0.399
F 0.871 0.356 0.335
F 0.042 0.640 0.540
F 0.078 0.421 0.674
F 0.482 0.600 0.206
Na has 7 F at 2.34–2.42 Å; B has 4 F at 1.35–1.55 Å; Sb has 3 F at 1.88–2.19 Å.
Volume 12.55 Å³/atom. Energy +2.0 meV/atom.
By those neighbours, no two Na share an anion; the B polyhedra share corners with one another and form isolated groups; no two Sb share an anion. All the bonds between cations and anions together form sheets.

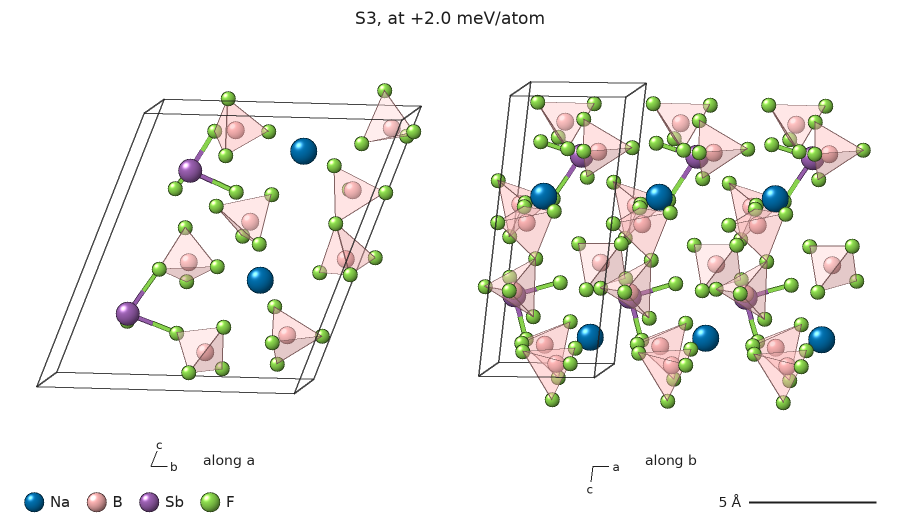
S3, at +2.0 meV/atom, seen along a (left) and along b (right), with its conventional cell outlined. Polyhedra are drawn round B, and the bonds of Na are left out.

S4, with 44 atoms in the cell that was calculated:
P1; a 4.775, b 10.855, c 11.734, α 67.9, β 89.0, γ 78.6
Na 0.754 0.661 0.880
Na 0.142 0.662 0.377
B 0.183 0.885 0.698
B 0.284 0.563 0.118
B 0.263 0.340 0.925
B 0.450 0.946 0.965
B 0.586 0.876 0.209
B 0.694 0.565 0.622
B 0.897 0.347 0.423
B 0.027 0.959 0.452
Sb 0.362 0.215 0.255
Sb 0.923 0.214 0.752
F 0.015 0.009 0.686
F 0.995 0.204 0.209
F 0.089 0.460 0.914
F 0.084 0.252 0.909
F 0.053 0.644 0.043
F 0.396 0.271 0.045
F 0.276 0.009 0.418
F 0.116 0.779 0.793
F 0.533 0.007 0.203
F 0.092 0.861 0.583
F 0.802 0.058 0.449
F 0.582 0.841 0.934
F 0.467 0.353 0.841
F 0.520 0.539 0.057
F 0.196 0.424 0.179
F 0.617 0.605 0.717
F 0.859 0.829 0.189
F 0.299 0.211 0.702
F 0.957 0.469 0.409
F 0.158 0.261 0.409
F 0.473 0.546 0.563
F 0.821 0.280 0.546
F 0.603 0.043 0.950
F 0.487 0.788 0.310
F 0.465 0.885 0.692
F 0.397 0.884 0.100
F 0.175 0.001 0.909
F 0.977 0.882 0.389
F 0.688 0.355 0.342
F 0.863 0.642 0.544
F 0.894 0.423 0.682
F 0.335 0.600 0.213
Na has 7 F at 2.28–2.72 Å; B has 4 F at 1.35–1.55 Å; Sb has 3 F at 1.88–2.21 Å (uncounted ones from 2.28).
Volume 12.53 Å³/atom. Energy +2.2 meV/atom.
By those neighbours, no two Na share an anion; the B polyhedra share corners with one another and form isolated groups; no two Sb share an anion. All the bonds between cations and anions together form sheets.

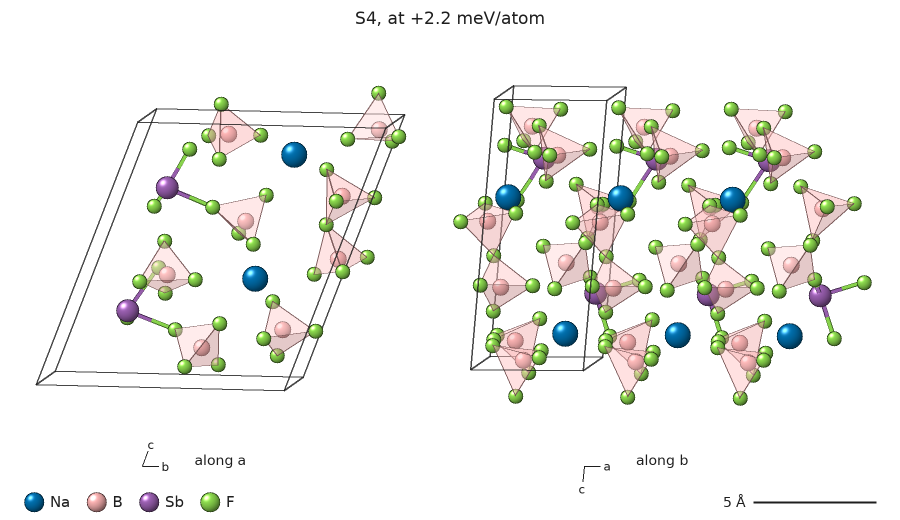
S4, at +2.2 meV/atom, seen along a (left) and along b (right), with its conventional cell outlined. Polyhedra are drawn round B, and the bonds of Na are left out.

S5, with 44 atoms in the cell that was calculated:
P1; a 6.502, b 8.634, c 10.823, α 106.6, β 107.4, γ 91.6
Na 0.743 0.723 0.361
Na 0.463 0.275 0.364
B 0.600 0.781 0.036
B 0.329 0.271 0.020
B 0.194 0.735 0.650
B 0.866 0.130 0.555
B 0.955 0.394 0.208
B 0.229 0.849 0.281
B 0.305 0.235 0.636
B 0.588 0.651 0.608
Sb 0.040 0.645 0.922
Sb 0.731 0.135 0.881
F 0.309 0.006 0.306
F 0.804 0.462 0.264
F 0.884 0.131 0.685
F 0.096 0.631 0.698
F 0.751 0.993 0.458
F 0.344 0.630 0.584
F 0.367 0.301 0.551
F 0.651 0.810 0.633
F 0.803 0.268 0.528
F 0.323 0.864 0.749
F 0.035 0.832 0.301
F 0.032 0.489 0.146
F 0.363 0.430 0.031
F 0.389 0.707 0.942
F 0.749 0.676 0.991
F 0.109 0.206 0.953
F 0.177 0.774 0.122
F 0.439 0.176 0.928
F 0.643 0.931 0.025
F 0.404 0.237 0.140
F 0.261 0.341 0.739
F 0.679 0.596 0.717
F 0.449 0.128 0.677
F 0.608 0.554 0.489
F 0.098 0.121 0.548
F 0.051 0.772 0.546
F 0.375 0.757 0.335
F 0.115 0.343 0.296
F 0.834 0.240 0.095
F 0.610 0.782 0.163
F 0.746 0.352 0.880
F 0.002 0.854 0.904
Na has 6 or 7 F at 2.25–2.57 Å; B has 4 F at 1.34–1.58 Å; Sb has 3 or 4 F at 1.88–2.25 Å.
Volume 12.53 Å³/atom. Energy +4.1 meV/atom.
By those neighbours, the Na polyhedra share corners with one another and form isolated groups; the B polyhedra share corners with one another and form isolated groups; no two Sb share an anion. All the bonds between cations and anions together form sheets.

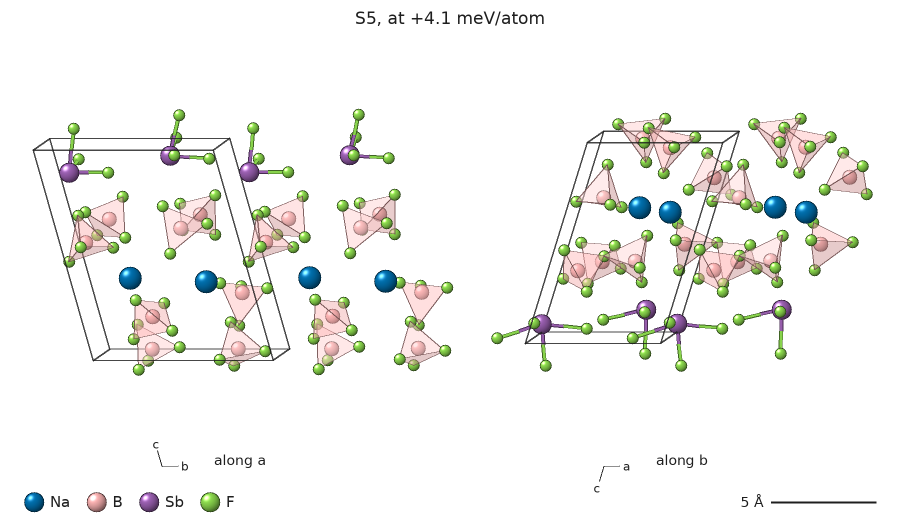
S5, at +4.1 meV/atom, seen along a (left) and along b (right), with its conventional cell outlined. Polyhedra are drawn round B, and the bonds of Na are left out.

S6, with 44 atoms in the cell that was calculated:
P1; a 6.454, b 8.837, c 10.955, α 66.4, β 73.2, γ 87.1
Na 0.576 0.750 0.648
Na 0.907 0.260 0.650
B 0.421 0.767 0.982
B 0.701 0.287 0.989
B 0.432 0.744 0.360
B 0.709 0.177 0.419
B 0.356 0.328 0.744
B 0.009 0.835 0.751
B 0.297 0.245 0.358
B 0.993 0.672 0.418
Sb 0.867 0.630 0.113
Sb 0.152 0.134 0.102
F 0.925 0.973 0.767
F 0.395 0.475 0.750
F 0.857 0.149 0.313
F 0.576 0.634 0.330
F 0.612 0.037 0.529
F 0.216 0.639 0.440
F 0.244 0.399 0.296
F 0.952 0.828 0.406
F 0.791 0.288 0.454
F 0.401 0.866 0.246
F 0.228 0.839 0.715
F 0.237 0.340 0.657
F 0.656 0.406 0.040
F 0.545 0.693 0.079
F 0.223 0.661 0.043
F 0.816 0.163 0.069
F 0.937 0.694 0.904
F 0.498 0.199 0.013
F 0.374 0.921 0.976
F 0.808 0.344 0.851
F 0.538 0.270 0.352
F 0.011 0.654 0.296
F 0.307 0.151 0.281
F 0.858 0.552 0.533
F 0.187 0.163 0.494
F 0.478 0.795 0.452
F 0.919 0.779 0.679
F 0.536 0.244 0.726
F 0.205 0.218 0.889
F 0.527 0.762 0.858
F 0.130 0.360 0.066
F 0.893 0.857 0.071
Na has 6 or 7 F at 2.28–2.50 Å; B has 4 F at 1.34–1.59 Å; Sb has 3 or 4 F at 1.87–2.23 Å (uncounted ones from 2.29).
Volume 12.42 Å³/atom. Energy +4.4 meV/atom.
By those neighbours, no two Na share an anion; the B polyhedra share corners with one another and form isolated groups; no two Sb share an anion. All the bonds between cations and anions together form sheets.

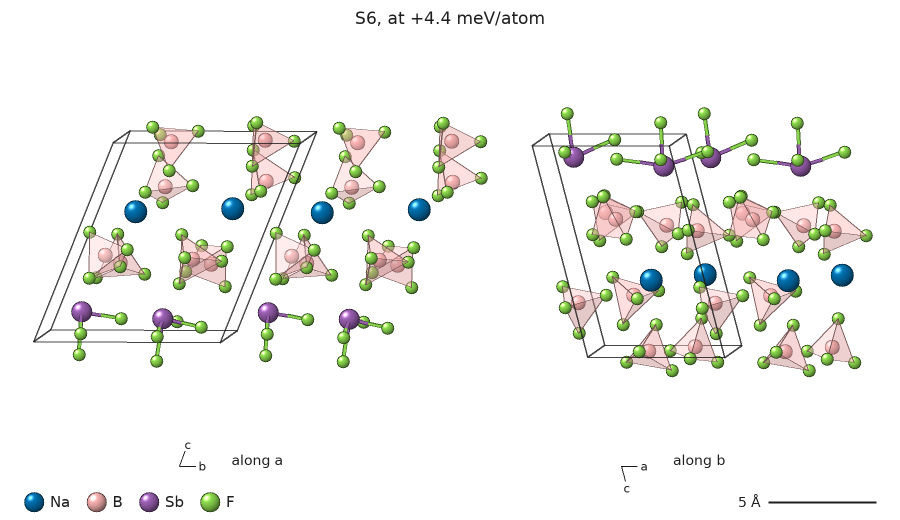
S6, at +4.4 meV/atom, seen along a (left) and along b (right), with its conventional cell outlined. Polyhedra are drawn round B, and the bonds of Na are left out.

S7, with 22 atoms in the cell that was calculated:
P1; a 4.836, b 6.581, c 9.584, α 98.6, β 91.3, γ 109.8
Na 0.670 0.004 0.339
B 0.298 0.220 0.581
B 0.008 0.578 0.294
B 0.182 0.076 0.091
B 0.995 0.362 0.961
Sb 0.368 0.794 0.718
F 0.859 0.182 0.863
F 0.389 0.124 0.201
F 0.243 0.698 0.239
F 0.953 0.710 0.691
F 0.390 0.791 0.517
F 0.040 0.083 0.508
F 0.205 0.298 0.056
F 0.901 0.983 0.128
F 0.241 0.964 0.970
F 0.184 0.533 0.908
F 0.996 0.389 0.326
F 0.535 0.249 0.503
F 0.347 0.124 0.703
F 0.795 0.655 0.324
F 0.271 0.423 0.636
F 0.814 0.421 0.052
Na has 8 F at 2.26–2.55 Å; B has 3 or 4 F at 1.31–1.54 Å; Sb has 3 F at 1.89–2.23 Å.
Volume 12.86 Å³/atom. Energy +4.4 meV/atom.
By those neighbours, no two Na share an anion; the B polyhedra share corners with one another and form isolated groups; no two Sb share an anion. All the bonds between cations and anions together form sheets.

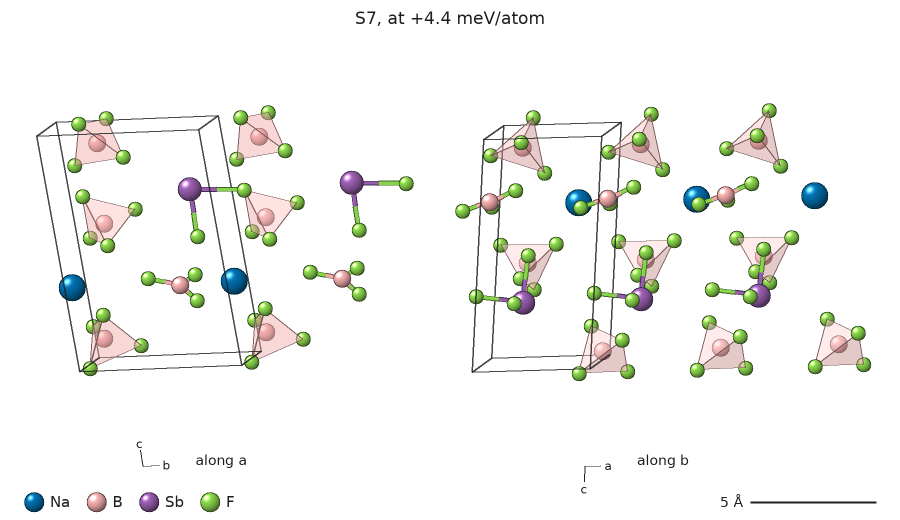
S7, at +4.4 meV/atom, seen along a (left) and along b (right), with its conventional cell outlined. Polyhedra are drawn round B where four to nine neighbours enclose it, and the bonds of Na are left out.

S8, with 22 atoms in the cell that was calculated:
P1; a 4.830, b 6.586, c 9.606, α 98.4, β 90.9, γ 110.0
Na 0.678 0.008 0.341
B 0.299 0.222 0.584
B 0.022 0.581 0.297
B 0.190 0.077 0.092
B 0.008 0.368 0.965
Sb 0.377 0.798 0.719
F 0.868 0.189 0.867
F 0.398 0.124 0.200
F 0.259 0.699 0.242
F 0.962 0.712 0.695
F 0.394 0.793 0.519
F 0.034 0.087 0.517
F 0.215 0.301 0.058
F 0.909 0.985 0.130
F 0.247 0.967 0.970
F 0.200 0.538 0.911
F 0.006 0.391 0.329
F 0.528 0.248 0.499
F 0.357 0.128 0.704
F 0.812 0.660 0.328
F 0.280 0.427 0.640
F 0.828 0.429 0.056
Na has 8 F at 2.27–2.57 Å; B has 3 or 4 F at 1.31–1.54 Å; Sb has 3 F at 1.89–2.23 Å.
Volume 12.88 Å³/atom. Energy +4.5 meV/atom.
By those neighbours, no two Na share an anion; the B polyhedra share corners with one another and form isolated groups; no two Sb share an anion. All the bonds between cations and anions together form sheets.

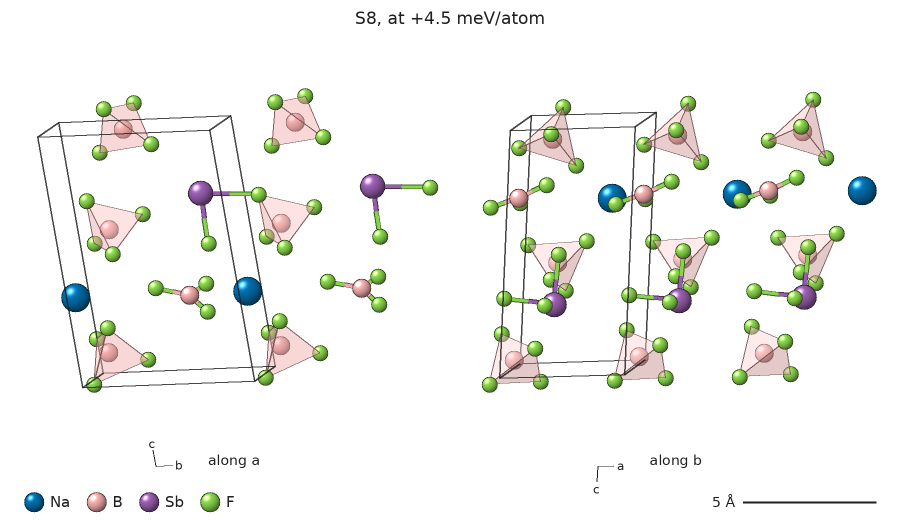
S8, at +4.5 meV/atom, seen along a (left) and along b (right), with its conventional cell outlined. Polyhedra are drawn round B where four to nine neighbours enclose it, and the bonds of Na are left out.

S9, with 44 atoms in the cell that was calculated:
P1; a 4.798, b 9.604, c 12.411, α 81.6, β 88.6, γ 89.8
Na 0.613 0.276 0.224
Na 0.106 0.280 0.719
B 0.763 0.650 0.403
B 0.190 0.317 0.011
B 0.079 0.530 0.251
B 0.114 0.029 0.328
B 0.256 0.649 0.905
B 0.683 0.316 0.506
B 0.598 0.539 0.750
B 0.580 0.041 0.823
Sb 0.424 0.899 0.116
Sb 0.912 0.904 0.614
F 0.866 0.699 0.491
F 0.198 0.649 0.194
F 0.255 0.419 0.269
F 0.233 0.913 0.279
F 0.052 0.920 0.070
F 0.436 0.099 0.116
F 0.755 0.286 0.410
F 0.954 0.286 0.063
F 0.707 0.752 0.318
F 0.396 0.371 0.059
F 0.007 0.969 0.431
F 0.902 0.085 0.263
F 0.557 0.553 0.428
F 0.831 0.496 0.209
F 0.012 0.566 0.364
F 0.318 0.123 0.339
F 0.396 0.714 0.978
F 0.647 0.673 0.699
F 0.832 0.461 0.768
F 0.726 0.931 0.777
F 0.540 0.927 0.569
F 0.930 0.106 0.605
F 0.229 0.284 0.912
F 0.863 0.377 0.562
F 0.170 0.737 0.817
F 0.437 0.279 0.549
F 0.528 0.988 0.934
F 0.334 0.068 0.770
F 0.061 0.556 0.952
F 0.395 0.472 0.702
F 0.487 0.554 0.863
F 0.745 0.158 0.815
Na has 8 F at 2.29–2.61 Å; B has 3 or 4 F at 1.31–1.56 Å; Sb has 3 F at 1.89–2.24 Å (uncounted ones from 2.31).
Volume 12.86 Å³/atom. Energy +4.6 meV/atom.
By those neighbours, no two Na share an anion; the B polyhedra share corners with one another and form isolated groups; no two Sb share an anion. All the bonds between cations and anions together form sheets.

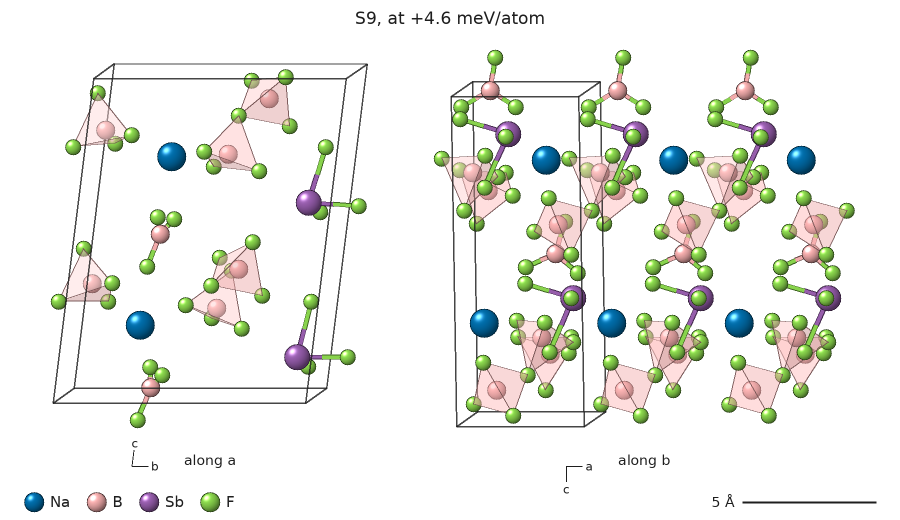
S9, at +4.6 meV/atom, seen along a (left) and along b (right), with its conventional cell outlined. Polyhedra are drawn round B where four to nine neighbours enclose it, and the bonds of Na are left out.

S10, with 44 atoms in the cell that was calculated:
P1; a 6.447, b 8.860, c 10.927, α 113.2, β 103.1, γ 92.9
Na 0.228 0.416 0.658
Na 0.599 0.907 0.652
B 0.421 0.787 0.994
B 0.702 0.272 0.969
B 0.844 0.127 0.363
B 0.122 0.599 0.420
B 0.144 0.057 0.743
B 0.780 0.589 0.757
B 0.676 0.589 0.349
B 0.438 0.102 0.421
Sb 0.973 0.756 0.112
Sb 0.225 0.244 0.095
F 0.736 0.740 0.762
F 0.208 0.210 0.751
F 0.128 0.485 0.291
F 0.841 0.957 0.293
F 0.241 0.571 0.526
F 0.543 0.048 0.514
F 0.594 0.694 0.448
F 0.363 0.247 0.476
F 0.153 0.757 0.432
F 0.603 0.142 0.351
F 0.904 0.517 0.671
F 0.946 0.981 0.658
F 0.738 0.437 0.001
F 0.444 0.954 0.035
F 0.926 0.624 0.901
F 0.879 0.233 0.055
F 0.998 0.941 0.069
F 0.517 0.234 0.008
F 0.326 0.696 0.858
F 0.686 0.173 0.835
F 0.717 0.648 0.259
F 0.284 0.981 0.312
F 0.554 0.432 0.283
F 0.944 0.186 0.499
F 0.888 0.563 0.426
F 0.905 0.214 0.297
F 0.603 0.485 0.739
F 0.298 0.956 0.728
F 0.115 0.089 0.890
F 0.635 0.741 0.027
F 0.204 0.422 0.044
F 0.310 0.741 0.076
Na has 6 or 7 F at 2.27–2.50 Å; B has 4 F at 1.34–1.57 Å; Sb has 3 F at 1.87–2.16 Å.
Volume 12.54 Å³/atom. Energy +4.6 meV/atom.
By those neighbours, no two Na share an anion; the B polyhedra share corners with one another and form isolated groups; no two Sb share an anion. All the bonds between cations and anions together form sheets.

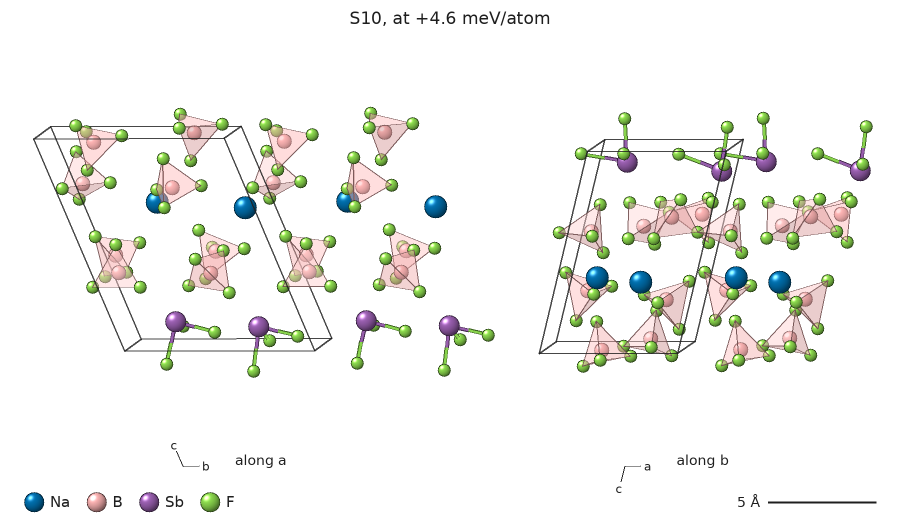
S10, at +4.6 meV/atom, seen along a (left) and along b (right), with its conventional cell outlined. Polyhedra are drawn round B, and the bonds of Na are left out.

S11, with 44 atoms in the cell that was calculated:
P1; a 6.480, b 9.301, c 10.442, α 112.5, β 94.6, γ 104.8
Na 0.715 0.809 0.561
Na 0.572 0.230 0.506
B 0.809 0.467 0.333
B 0.152 0.364 0.636
B 0.235 0.500 0.293
B 0.733 0.612 0.801
B 0.693 0.928 0.282
B 0.299 0.959 0.654
B 0.111 0.959 0.224
B 0.863 0.188 0.883
Sb 0.238 0.632 0.947
Sb 0.378 0.178 0.021
F 0.292 0.357 0.244
F 0.222 0.321 0.739
F 0.822 0.620 0.348
F 0.148 0.542 0.728
F 0.722 0.350 0.196
F 0.945 0.277 0.565
F 0.391 0.624 0.399
F 0.783 0.712 0.734
F 0.040 0.461 0.362
F 0.687 0.451 0.718
F 0.919 0.659 0.915
F 0.163 0.535 0.187
F 0.297 0.381 0.552
F 0.712 0.426 0.430
F 0.323 0.840 0.943
F 0.563 0.643 0.874
F 0.934 0.929 0.304
F 0.093 0.881 0.577
F 0.694 0.067 0.268
F 0.410 0.857 0.665
F 0.589 0.787 0.164
F 0.265 0.051 0.805
F 0.162 0.813 0.172
F 0.891 0.343 0.897
F 0.281 0.083 0.321
F 0.846 0.077 0.750
F 0.037 0.187 0.977
F 0.031 0.994 0.119
F 0.415 0.076 0.618
F 0.636 0.926 0.404
F 0.447 0.370 0.993
F 0.669 0.134 0.934
Na has 7 F at 2.27–2.68 Å (uncounted ones from 2.77); B has 4 F at 1.35–1.57 Å; Sb has 3 F at 1.87–2.22 Å (uncounted ones from 2.25).
Volume 12.52 Å³/atom. Energy +4.7 meV/atom.
By those neighbours, no two Na share an anion; the B polyhedra share corners with one another and form isolated groups; no two Sb share an anion. All the bonds between cations and anions together form sheets.

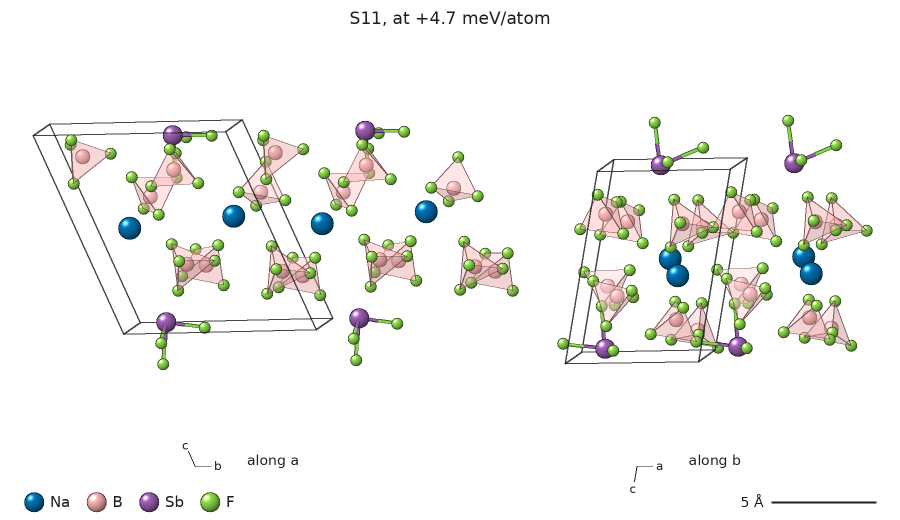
S11, at +4.7 meV/atom, seen along a (left) and along b (right), with its conventional cell outlined. Polyhedra are drawn round B, and the bonds of Na are left out.

S12, with 44 atoms in the cell that was calculated:
P1; a 6.451, b 8.878, c 10.903, α 66.8, β 75.3, γ 87.6
Na 0.261 0.241 0.347
Na 0.604 0.739 0.345
B 0.421 0.218 0.012
B 0.690 0.697 0.028
B 0.859 0.231 0.627
B 0.117 0.827 0.583
B 0.144 0.681 0.261
B 0.805 0.145 0.246
B 0.673 0.764 0.645
B 0.445 0.332 0.594
Sb 0.964 0.360 0.884
Sb 0.213 0.849 0.910
F 0.750 0.006 0.233
F 0.211 0.538 0.251
F 0.117 0.802 0.717
F 0.901 0.349 0.672
F 0.235 0.964 0.487
F 0.554 0.469 0.490
F 0.589 0.777 0.539
F 0.337 0.242 0.551
F 0.154 0.689 0.561
F 0.609 0.219 0.657
F 0.990 0.137 0.285
F 0.949 0.668 0.350
F 0.717 0.575 0.982
F 0.393 0.074 0.001
F 0.270 0.330 0.959
F 0.868 0.822 0.949
F 0.630 0.295 0.919
F 0.507 0.782 0.998
F 0.416 0.205 0.140
F 0.682 0.647 0.164
F 0.719 0.611 0.720
F 0.319 0.363 0.703
F 0.553 0.841 0.725
F 0.934 0.278 0.489
F 0.885 0.868 0.575
F 0.903 0.080 0.705
F 0.641 0.202 0.318
F 0.297 0.769 0.275
F 0.103 0.792 0.117
F 0.858 0.281 0.096
F 0.194 0.623 0.958
F 0.995 0.135 0.922
Na has 6 or 7 F at 2.25–2.46 Å; B has 4 F at 1.34–1.57 Å; Sb has 3 F at 1.87–2.16 Å.
Volume 12.59 Å³/atom. Energy +4.8 meV/atom.
By those neighbours, no two Na share an anion; the B polyhedra share corners with one another and form isolated groups; no two Sb share an anion. All the bonds between cations and anions together form sheets.

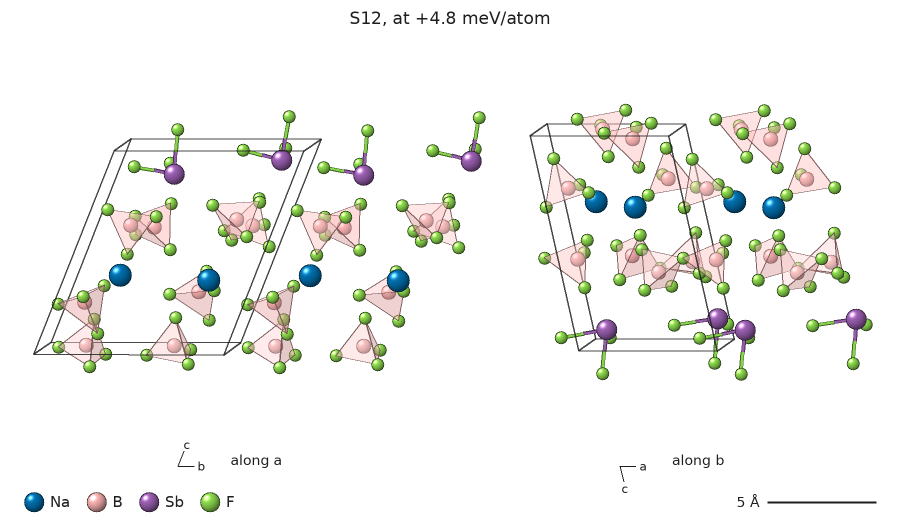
S12, at +4.8 meV/atom, seen along a (left) and along b (right), with its conventional cell outlined. Polyhedra are drawn round B, and the bonds of Na are left out.

S13, with 44 atoms in the cell that was calculated:
P-1; a 7.659, b 8.289, c 9.828, α 73.8, β 75.2, γ 68.5
Na 2i 0.337 0.452 0.290
B 2i 0.149 0.263 0.651
B 2i 0.256 0.710 0.953
B 2i 0.396 0.203 0.847
B 2i 0.745 0.223 0.496
Sb 2i 0.880 0.902 0.798
F 2i 0.164 0.861 0.006
F 2i 0.290 0.560 0.054
F 2i 0.234 0.209 0.953
F 2i 0.141 0.096 0.704
F 2i 0.332 0.261 0.707
F 2i 0.005 0.390 0.709
F 2i 0.203 0.303 0.507
F 2i 0.207 0.271 0.222
F 2i 0.599 0.314 0.422
F 2i 0.596 0.277 0.156
F 2i 0.897 0.302 0.122
F 2i 0.516 0.030 0.854
F 2i 0.924 0.170 0.393
F 2i 0.774 0.321 0.575
F 2i 0.726 0.064 0.583
F 2i 0.515 0.684 0.151
Na has 8 F at 2.31–2.64 Å; B has 3 or 4 F at 1.34–1.58 Å (uncounted ones from 1.62); Sb has 3 F at 1.86–2.15 Å.
Volume 12.48 Å³/atom. Energy +4.9 meV/atom.
By those neighbours, no two Na share an anion; no two B share an anion; no two Sb share an anion. All the bonds between cations and anions together form sheets.

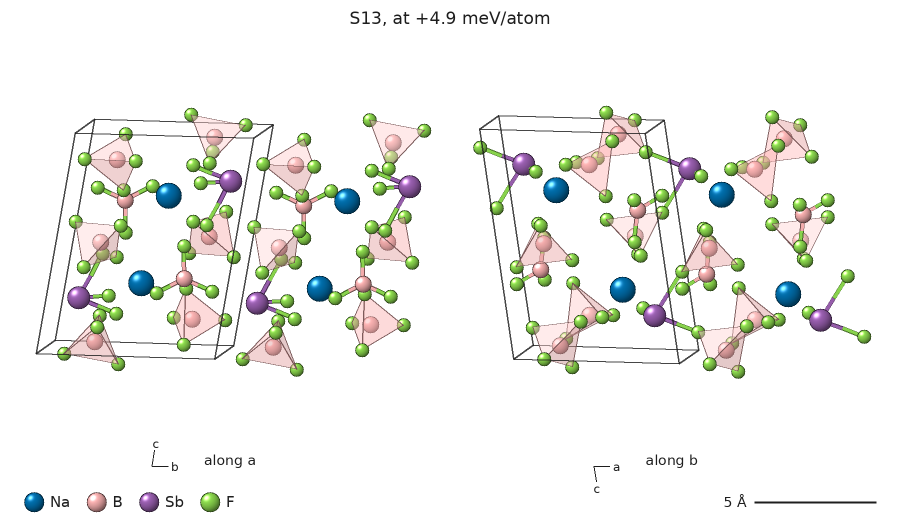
S13, at +4.9 meV/atom, seen along a (left) and along b (right), with its conventional cell outlined. Polyhedra are drawn round B where four to nine neighbours enclose it, and the bonds of Na are left out.

S14, with 44 atoms in the cell that was calculated:
P1; a 4.866, b 10.934, c 11.833, α 113.1, β 91.1, γ 102.2
Na 0.130 0.646 0.114
Na 0.728 0.667 0.636
B 0.778 0.873 0.293
B 0.571 0.561 0.888
B 0.559 0.339 0.078
B 0.330 0.936 0.055
B 0.349 0.904 0.816
B 0.166 0.572 0.391
B 0.949 0.352 0.584
B 0.753 0.944 0.543
Sb 0.484 0.215 0.743
Sb 0.895 0.218 0.259
F 0.798 0.010 0.324
F 0.844 0.202 0.790
F 0.725 0.464 0.099
F 0.734 0.257 0.102
F 0.781 0.645 0.979
F 0.449 0.266 0.951
F 0.545 0.018 0.570
F 0.027 0.836 0.279
F 0.329 0.001 0.770
F 0.676 0.850 0.409
F 0.012 0.026 0.555
F 0.302 0.800 0.011
F 0.340 0.342 0.149
F 0.321 0.525 0.931
F 0.669 0.426 0.829
F 0.235 0.603 0.294
F 0.614 0.891 0.831
F 0.535 0.224 0.311
F 0.910 0.476 0.597
F 0.685 0.270 0.595
F 0.385 0.553 0.452
F 0.015 0.280 0.462
F 0.149 0.987 0.135
F 0.156 0.784 0.753
F 0.568 0.789 0.203
F 0.257 0.968 0.945
F 0.609 0.009 0.098
F 0.734 0.860 0.603
F 0.156 0.357 0.666
F 0.016 0.654 0.469
F 0.953 0.429 0.333
F 0.547 0.602 0.795
Na has 6 or 7 F at 2.29–2.47 Å; B has 4 F at 1.34–1.56 Å; Sb has 3 or 4 F at 1.88–2.25 Å (uncounted ones from 2.32).
Volume 12.78 Å³/atom. Energy +5.0 meV/atom.
By those neighbours, no two Na share an anion; the B polyhedra share corners with one another and form isolated groups; no two Sb share an anion. All the bonds between cations and anions together form sheets.

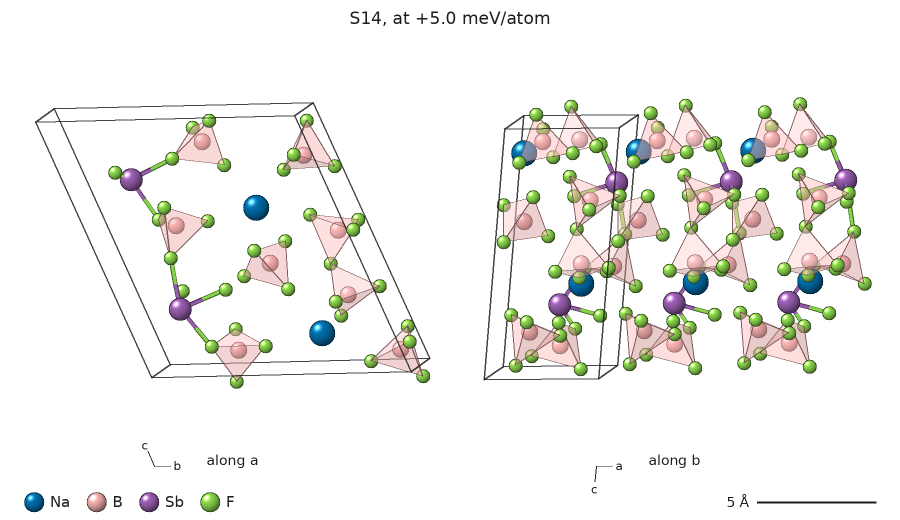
S14, at +5.0 meV/atom, seen along a (left) and along b (right), with its conventional cell outlined. Polyhedra are drawn round B, and the bonds of Na are left out.

S15, with 44 atoms in the cell that was calculated:
P1; a 6.517, b 8.646, c 10.784, α 73.4, β 73.3, γ 87.9
Na 0.602 0.722 0.630
Na 0.894 0.274 0.642
B 0.436 0.795 0.956
B 0.686 0.268 0.982
B 0.452 0.729 0.333
B 0.688 0.124 0.446
B 0.245 0.402 0.801
B 0.040 0.847 0.718
B 0.324 0.229 0.371
B 0.014 0.645 0.398
Sb 0.914 0.656 0.069
Sb 0.154 0.137 0.122
F 0.984 0.004 0.692
F 0.451 0.464 0.734
F 0.799 0.131 0.316
F 0.590 0.626 0.278
F 0.710 0.985 0.538
F 0.241 0.624 0.411
F 0.178 0.291 0.458
F 0.976 0.803 0.375
F 0.719 0.258 0.482
F 0.402 0.854 0.239
F 0.247 0.827 0.658
F 0.123 0.502 0.867
F 0.659 0.427 0.971
F 0.606 0.746 0.013
F 0.257 0.679 0.040
F 0.846 0.208 0.045
F 0.021 0.802 0.874
F 0.488 0.175 0.079
F 0.376 0.945 0.966
F 0.720 0.229 0.865
F 0.463 0.335 0.269
F 0.012 0.585 0.293
F 0.222 0.122 0.327
F 0.886 0.551 0.520
F 0.450 0.116 0.454
F 0.513 0.770 0.429
F 0.900 0.743 0.708
F 0.151 0.353 0.720
F 0.263 0.251 0.909
F 0.488 0.783 0.829
F 0.130 0.352 0.130
F 0.910 0.855 0.106
Na has 6 or 7 F at 2.25–2.56 Å; B has 4 F at 1.34–1.58 Å; Sb has 3 F at 1.88–2.18 Å.
Volume 12.66 Å³/atom. Energy +5.0 meV/atom.

S16, with 22 atoms in the cell that was calculated:
P1; a 4.860, b 6.233, c 10.162, α 78.9, β 87.4, γ 69.7
Na 0.414 0.625 0.463
B 0.850 0.764 0.665
B 0.073 0.251 0.364
B 0.505 0.169 0.749
B 0.589 0.834 0.131
Sb 0.982 0.315 0.006
F 0.576 0.987 0.662
F 0.186 0.421 0.369
F 0.087 0.830 0.652
F 0.812 0.282 0.424
F 0.837 0.625 0.786
F 0.001 0.283 0.210
F 0.239 0.172 0.806
F 0.723 0.984 0.149
F 0.478 0.372 0.665
F 0.544 0.699 0.245
F 0.302 0.967 0.064
F 0.724 0.097 0.843
F 0.269 0.032 0.395
F 0.801 0.679 0.558
F 0.306 0.416 0.001
F 0.746 0.692 0.039
Na has 7 F at 2.29–2.66 Å; B has 4 F at 1.35–1.58 Å; Sb has 3 F at 1.88–2.18 Å.
Volume 12.87 Å³/atom. Energy +5.0 meV/atom.

S17, with 22 atoms in the cell that was calculated:
P1; a 5.278, b 6.616, c 9.053, α 101.7, β 97.8, γ 111.5
Na 0.464 0.987 0.339
B 0.160 0.243 0.593
B 0.731 0.568 0.308
B 0.921 0.029 0.064
B 0.844 0.385 0.960
Sb 0.246 0.823 0.741
F 0.727 0.231 0.818
F 0.165 0.043 0.147
F 0.974 0.726 0.311
F 0.883 0.667 0.611
F 0.399 0.836 0.564
F 0.892 0.159 0.510
F 0.985 0.274 0.061
F 0.701 0.967 0.133
F 0.854 0.907 0.912
F 0.061 0.575 0.961
F 0.714 0.370 0.318
F 0.344 0.229 0.504
F 0.171 0.118 0.707
F 0.511 0.617 0.301
F 0.248 0.470 0.684
F 0.651 0.423 0.034
Na has 8 F at 2.29–2.51 Å; B has 3 or 4 F at 1.31–1.56 Å; Sb has 3 F at 1.89–2.20 Å (uncounted ones from 2.29).
Volume 12.73 Å³/atom. Energy +5.1 meV/atom.

S18, with 22 atoms in the cell that was calculated:
P1; a 6.485, b 6.838, c 6.877, α 74.0, β 83.6, γ 67.8
Na 0.938 0.093 0.929
B 0.800 0.696 0.762
B 0.361 0.284 0.963
B 0.370 0.902 0.581
B 0.775 0.344 0.362
Sb 0.234 0.520 0.371
F 0.314 0.458 0.797
F 0.272 0.135 0.956
F 0.717 0.273 0.558
F 0.389 0.760 0.463
F 0.858 0.477 0.834
F 0.536 0.776 0.746
F 0.874 0.758 0.571
F 0.826 0.800 0.892
F 0.133 0.780 0.167
F 0.874 0.499 0.343
F 0.579 0.193 0.014
F 0.895 0.187 0.269
F 0.558 0.472 0.249
F 0.168 0.962 0.672
F 0.238 0.381 0.138
F 0.426 0.076 0.474
Na has 7 F at 2.22–2.55 Å; B has 4 F at 1.34–1.60 Å; Sb has 3 F at 1.87–2.11 Å.
Volume 12.34 Å³/atom. Energy +5.1 meV/atom.

S59, with 44 atoms in the cell that was calculated:
P1; a 6.834, b 9.005, c 9.604, α 90.0, β 108.4, γ 90.0
Na 0.461 0.490 0.290
Na 0.038 0.990 0.210
B 0.220 0.254 0.001
B 0.618 0.422 0.805
B 0.882 0.922 0.695
B 0.281 0.754 0.499
B 0.195 0.261 0.481
B 0.606 0.072 0.345
B 0.893 0.572 0.154
B 0.305 0.761 0.019
Sb 0.520 0.031 0.853
Sb 0.980 0.531 0.647
F 0.633 0.279 0.871
F 0.105 0.300 0.864
F 0.434 0.676 0.126
F 0.851 0.714 0.139
F 0.648 0.214 0.360
F 0.066 0.175 0.375
F 0.395 0.801 0.636
F 0.867 0.779 0.629
F 0.734 0.978 0.315
F 0.213 0.871 0.074
F 0.107 0.194 0.080
F 0.083 0.969 0.740
F 0.418 0.469 0.761
F 0.395 0.693 0.421
F 0.286 0.370 0.425
F 0.765 0.478 0.184
F 0.810 0.906 0.818
F 0.689 0.407 0.681
F 0.149 0.625 0.523
F 0.055 0.337 0.555
F 0.771 0.538 0.464
F 0.730 0.039 0.036
F 0.446 0.837 0.945
F 0.353 0.126 0.977
F 0.749 0.520 0.901
F 0.752 0.020 0.599
F 0.140 0.856 0.422
F 0.332 0.182 0.590
F 0.423 0.025 0.342
F 0.077 0.526 0.158
F 0.168 0.681 0.911
F 0.359 0.357 0.077
Na has 7 F at 2.27–2.59 Å; B has 3 or 4 F at 1.31–1.53 Å; Sb has 3 F at 1.89–2.09 Å.
Volume 12.74 Å³/atom. Energy +6.2 meV/atom.
By those neighbours, no two Na share an anion; no two B share an anion; no two Sb share an anion. All the bonds between cations and anions together form isolated groups and sheets.

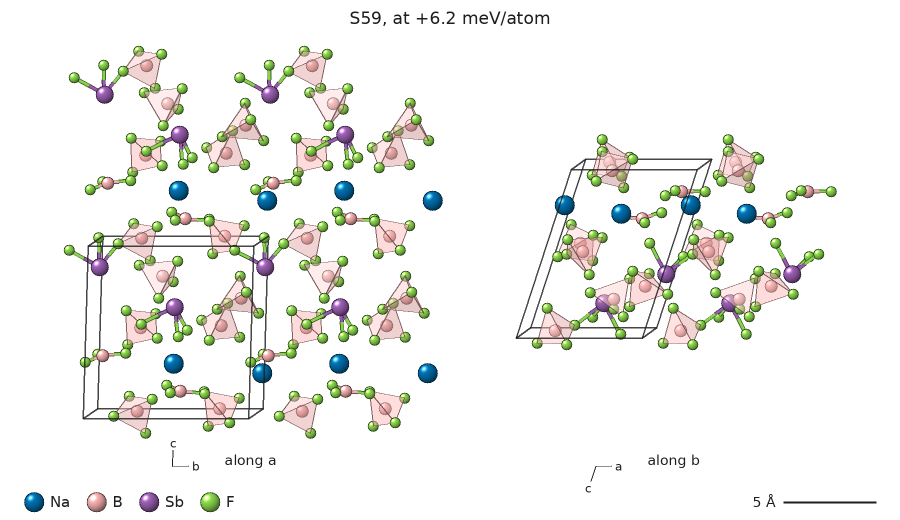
S59, at +6.2 meV/atom, seen along a (left) and along b (right), with its conventional cell outlined. Polyhedra are drawn round B where four to nine neighbours enclose it, and the bonds of Na are left out.

S162, with 44 atoms in the cell that was calculated:
P1; a 6.790, b 7.934, c 11.227, α 69.5, β 90.0, γ 89.9
Na 0.614 0.437 0.764
Na 0.115 0.552 0.250
B 0.888 0.824 0.555
B 0.704 0.329 0.110
B 0.204 0.659 0.903
B 0.390 0.165 0.458
B 0.728 0.374 0.470
B 0.596 0.920 0.921
B 0.096 0.068 0.092
B 0.227 0.615 0.543
Sb 0.087 0.184 0.770
Sb 0.586 0.804 0.243
F 0.329 0.273 0.808
F 0.448 0.630 0.195
F 0.948 0.358 0.818
F 0.829 0.716 0.205
F 0.906 0.078 0.134
F 0.117 0.752 0.575
F 0.407 0.910 0.878
F 0.617 0.239 0.437
F 0.695 0.070 0.843
F 0.790 0.693 0.645
F 0.406 0.603 0.600
F 0.346 0.581 0.863
F 0.847 0.406 0.151
F 0.906 0.386 0.414
F 0.290 0.295 0.367
F 0.194 0.918 0.170
F 0.905 0.980 0.574
F 0.081 0.768 0.822
F 0.697 0.765 0.947
F 0.121 0.454 0.594
F 0.622 0.536 0.419
F 0.197 0.223 0.066
F 0.581 0.221 0.191
F 0.408 0.008 0.440
F 0.071 0.034 0.968
F 0.736 0.325 0.599
F 0.236 0.664 0.414
F 0.571 0.954 0.044
F 0.173 0.617 0.026
F 0.849 0.836 0.434
F 0.350 0.155 0.579
F 0.674 0.372 0.988
Na has 7 F at 2.29–2.61 Å; B has 3 or 4 F at 1.31–1.51 Å; Sb has 3 F at 1.89–2.13 Å.
Volume 12.87 Å³/atom. Energy +7.9 meV/atom.
By those neighbours, no two Na share an anion; no two B share an anion; no two Sb share an anion. All the bonds between cations and anions together form sheets.

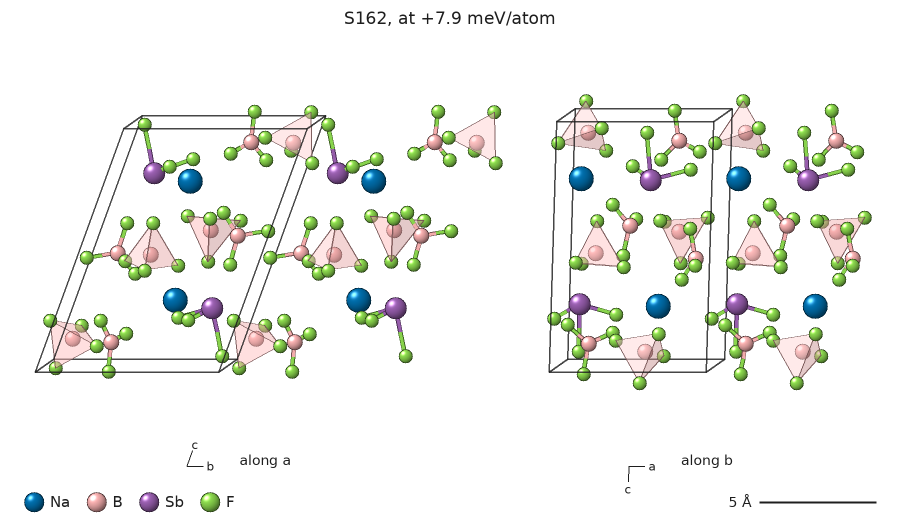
S162, at +7.9 meV/atom, seen along a (left) and along b (right), with its conventional cell outlined. Polyhedra are drawn round B where four to nine neighbours enclose it, and the bonds of Na are left out.

S182, with 44 atoms in the cell that was calculated:
P1; a 7.125, b 7.724, c 10.717, α 91.2, β 90.9, γ 90.4
Na 0.421 0.727 0.244
Na 0.924 0.222 0.735
B 0.382 0.370 0.073
B 0.637 0.906 0.576
B 0.165 0.033 0.417
B 0.883 0.569 0.939
B 0.185 0.929 0.930
B 0.471 0.386 0.443
B 0.969 0.585 0.575
B 0.705 0.039 0.077
Sb 0.932 0.492 0.258
Sb 0.412 0.450 0.762
F 0.214 0.959 0.049
F 0.243 0.271 0.708
F 0.733 0.653 0.246
F 0.611 0.287 0.751
F 0.833 0.687 0.629
F 0.534 0.287 0.126
F 0.356 0.484 0.368
F 0.995 0.474 0.860
F 0.102 0.671 0.217
F 0.217 0.326 0.129
F 0.849 0.101 0.141
F 0.267 0.963 0.327
F 0.772 0.023 0.593
F 0.290 0.820 0.868
F 0.702 0.581 0.893
F 0.924 0.412 0.580
F 0.410 0.547 0.074
F 0.040 0.150 0.389
F 0.649 0.374 0.395
F 0.600 0.847 0.463
F 0.065 0.026 0.868
F 0.144 0.619 0.625
F 0.528 0.868 0.668
F 0.875 0.473 0.055
F 0.974 0.629 0.443
F 0.583 0.938 0.132
F 0.690 0.062 0.957
F 0.487 0.476 0.563
F 0.397 0.224 0.463
F 0.368 0.312 0.943
F 0.956 0.731 0.967
F 0.173 0.969 0.529
Na has 6 F at 2.24–2.38 Å; B has 3 or 4 F at 1.30–1.47 Å; Sb has 4 F at 1.90–2.25 Å.
Volume 13.40 Å³/atom. Energy +8.2 meV/atom.
By those neighbours, no two Na share an anion; no two B share an anion; no two Sb share an anion. All the bonds between cations and anions together form sheets.

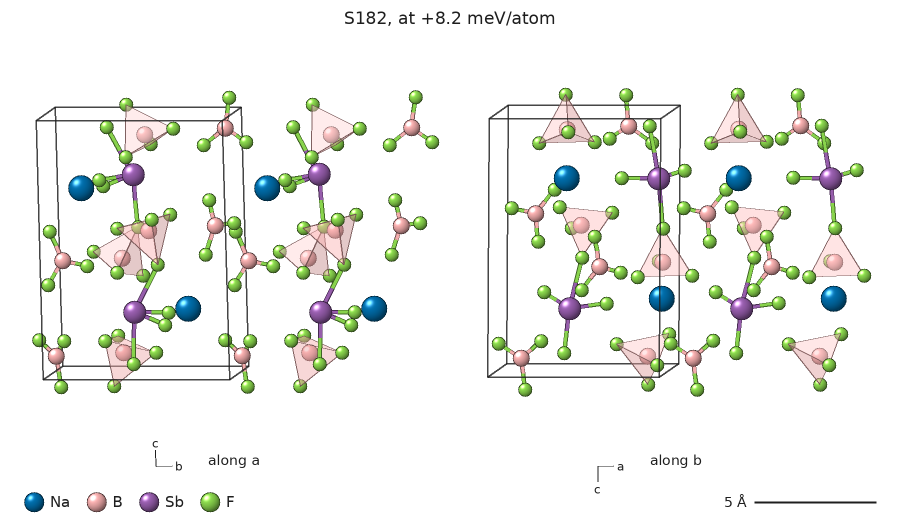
S182, at +8.2 meV/atom, seen along a (left) and along b (right), with its conventional cell outlined. Polyhedra are drawn round B where four to nine neighbours enclose it, and the bonds of Na are left out.

S864, with 44 atoms in the cell that was calculated:
P1; a 5.980, b 6.773, c 14.938, α 87.6, β 86.6, γ 88.8
Na 0.505 0.057 0.911
Na 0.005 0.558 0.911
B 0.088 0.982 0.355
B 0.454 0.348 0.712
B 0.549 0.958 0.528
B 0.500 0.561 0.917
B 0.589 0.482 0.356
B 0.953 0.849 0.712
B 0.049 0.457 0.529
B 0.000 0.061 0.918
Sb 0.589 0.114 0.156
Sb 0.089 0.615 0.156
F 0.222 0.017 0.418
F 0.140 0.894 0.919
F 0.142 0.935 0.690
F 0.421 0.023 0.062
F 0.478 0.123 0.564
F 0.856 0.060 0.994
F 0.716 0.963 0.467
F 0.873 0.061 0.842
F 0.456 0.790 0.552
F 0.758 0.866 0.162
F 0.373 0.994 0.239
F 0.633 0.728 0.914
F 0.546 0.300 0.337
F 0.445 0.189 0.766
F 0.767 0.914 0.677
F 0.481 0.629 0.317
F 0.726 0.515 0.419
F 0.640 0.393 0.919
F 0.645 0.432 0.692
F 0.921 0.524 0.062
F 0.977 0.622 0.565
F 0.355 0.560 0.994
F 0.217 0.462 0.468
F 0.373 0.561 0.842
F 0.957 0.289 0.553
F 0.258 0.366 0.162
F 0.874 0.494 0.239
F 0.133 0.228 0.914
F 0.047 0.798 0.337
F 0.948 0.690 0.765
F 0.271 0.415 0.677
F 0.979 0.126 0.315
Na has 8 F at 2.28–2.50 Å; B has 3 or 4 F at 1.30–1.40 Å; Sb has 3 F at 1.90–1.94 Å.
Volume 13.71 Å³/atom. Energy +14.8 meV/atom.
By those neighbours, the Na polyhedra share corners with one another and form sheets; no two B share an anion; no two Sb share an anion. All the bonds between cations and anions together form isolated groups and sheets.

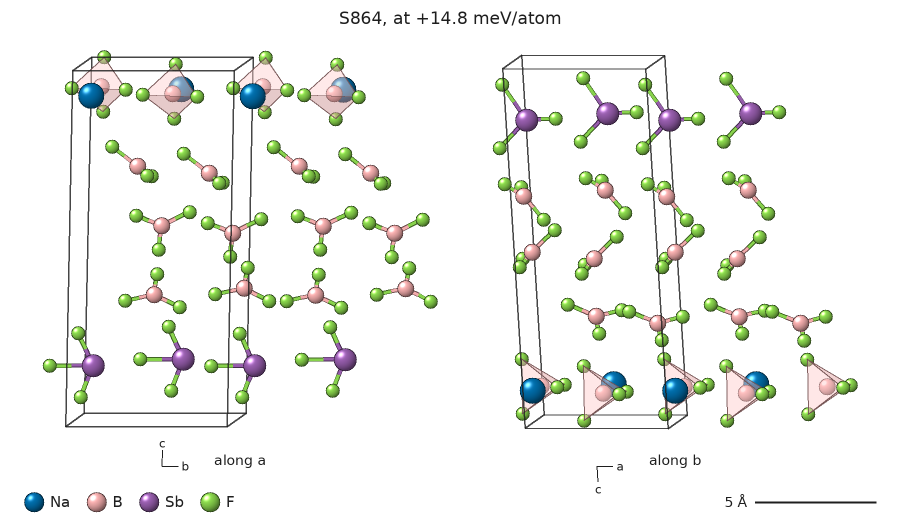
S864, at +14.8 meV/atom, seen along a (left) and along b (right), with its conventional cell outlined. Polyhedra are drawn round B where four to nine neighbours enclose it, and the bonds of Na are left out.

S1099, with 22 atoms in the cell that was calculated:
P1; a 4.438, b 4.591, c 15.293, α 84.7, β 86.7, γ 81.6
Na 0.757 0.183 0.261
B 0.267 0.156 0.871
B 0.031 0.739 0.691
B 0.709 0.405 0.050
B 0.267 0.691 0.260
Sb 0.645 0.342 0.495
F 0.002 0.182 0.914
F 0.400 0.544 0.335
F 0.417 0.568 0.187
F 0.337 0.378 0.817
F 0.234 0.245 0.496
F 0.226 0.637 0.629
F 0.801 0.599 0.716
F 0.852 0.204 0.107
F 0.466 0.348 0.014
F 0.290 0.992 0.257
F 0.813 0.655 0.030
F 0.458 0.913 0.881
F 0.764 0.063 0.410
F 0.083 0.966 0.731
F 0.723 0.033 0.587
F 0.959 0.658 0.262
Na has 8 F at 2.30–2.48 Å; B has 3 or 4 F at 1.30–1.40 Å; Sb has 3 F at 1.91–1.94 Å.
Volume 13.94 Å³/atom. Energy +16.5 meV/atom.
By those neighbours, the Na polyhedra share corners with one another and form sheets; no two B share an anion; no two Sb share an anion. All the bonds between cations and anions together form isolated groups and sheets.

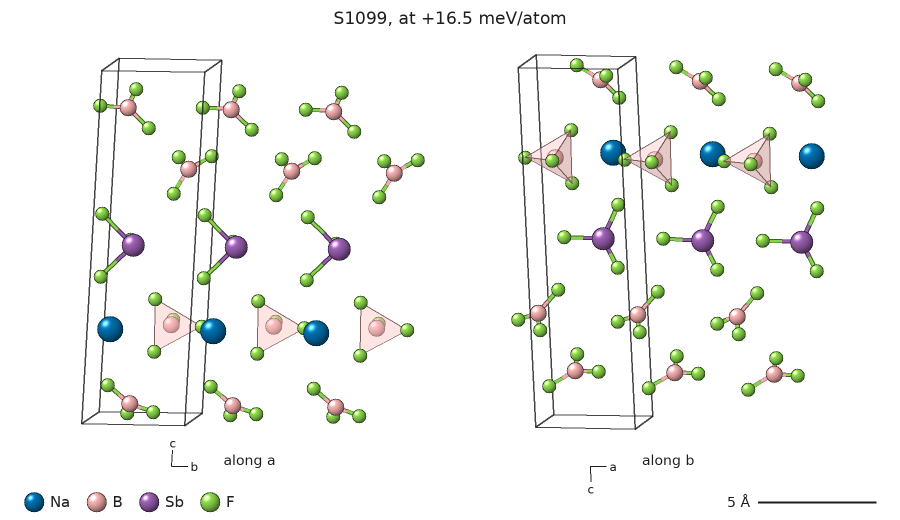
S1099, at +16.5 meV/atom, seen along a (left) and along b (right), with its conventional cell outlined. Polyhedra are drawn round B where four to nine neighbours enclose it, and the bonds of Na are left out.

S1304, with 22 atoms in the cell that was calculated:
P1; a 4.410, b 4.615, c 15.182, α 83.9, β 83.4, γ 82.7
Na 0.050 0.306 0.170
B 0.236 0.072 0.602
B 0.533 0.809 0.176
B 0.412 0.490 0.787
B 0.822 0.738 0.967
Sb 0.990 0.665 0.403
F 0.839 0.846 0.182
F 0.582 0.679 0.931
F 0.131 0.529 0.827
F 0.000 0.382 0.320
F 0.994 0.943 0.634
F 0.351 0.917 0.249
F 0.945 0.366 0.498
F 0.431 0.566 0.406
F 0.955 0.538 0.023
F 0.513 0.508 0.175
F 0.424 0.960 0.537
F 0.929 0.990 0.948
F 0.437 0.960 0.098
F 0.514 0.703 0.732
F 0.584 0.243 0.802
F 0.304 0.297 0.638
Na has 8 F at 2.32–2.57 Å; B has 3 or 4 F at 1.30–1.40 Å; Sb has 3 F at 1.90–1.94 Å.
Volume 13.78 Å³/atom. Energy +17.7 meV/atom.
By those neighbours, the Na polyhedra share corners with one another and form sheets; no two B share an anion; no two Sb share an anion. All the bonds between cations and anions together form isolated groups and sheets.

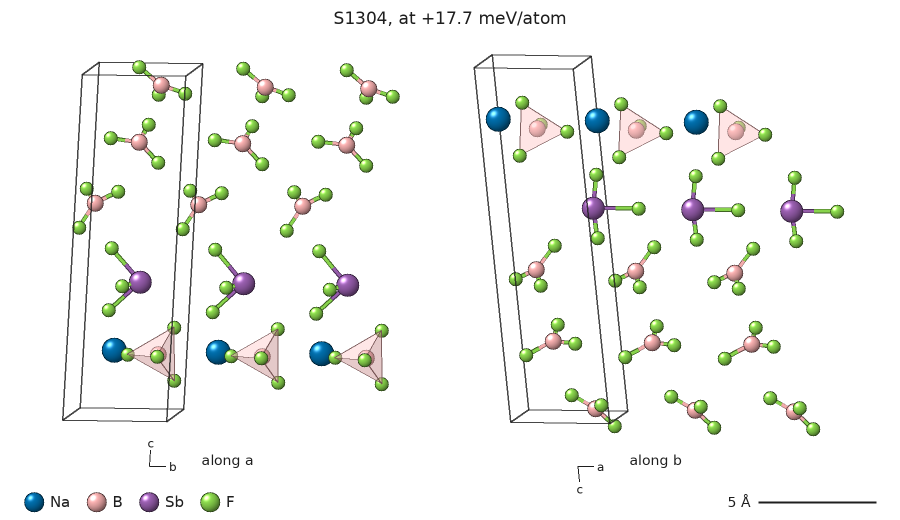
S1304, at +17.7 meV/atom, seen along a (left) and along b (right), with its conventional cell outlined. Polyhedra are drawn round B where four to nine neighbours enclose it, and the bonds of Na are left out.

The lowest state's formation energy from the elements is -2.942 eV per atom. It lies at -2.3 meV/atom against the lowest mixture of the competing phases that were tried. At 0 K in this potential, NaB4SbF16 is stable against decomposition into BF3, SbF3 and NaBF4. In this potential, at 100 K NaB4SbF16 is within 5 meV/atom of BF3, NaBF4 and SbF3, which is taken as too close to call; at 200, 300 and 450 K it is unstable, and would split into NaBF4, SbF3 and BF3 gas; at 600 and 750 K it is unstable, and would split into NaBF4, BF3 gas and SbF3 gas; at 900 K it is unstable, and would split into NaF, BF3 gas and SbF3 gas.
